# The electronic properties of each polymorph of BaMgZnCd2O5

The nominal charges in BaMgZnCd2O5 are Ba +2, Mg +2, Zn +2, Cd +2 and O -2. A search with a learned interatomic potential found its low states, of which a few were chosen to stand for the rest. The states were relaxed in DFT (VASP 6.6.1, r²SCAN+rVV10, PAW, a cutoff of 600 eV, no spin-orbit coupling and no U), keeping their symmetry. They were picked by the potential's energies, as the lowest states of the close polymorphs and of some unlike ones, with samples of the orderings, so some low states are left out. The relaxations used a coarser k-mesh than the final energies and bands. A structure is given by its space group, its conventional cell in Å and degrees, and one atom of each site, with its Wyckoff position and fractional coordinates. Wave vectors and meshes refer to the primitive cell that was calculated, which isn't always the one printed. An atom's neighbours are those within 1.2 times the distance of its nearest, with each distance scaled by the two atoms' covalent radii, and any within the sum of those radii.

The polymorphs in DFT, with the static energy of the lowest state calculated for each, in meV per atom above the lowest of all and then against the competing mixture:
F1: 0.0, +61.6
F3: +2.7, +64.2
S27: +3.7, +65.3
S67: +8.3, +69.8
S64: +8.3, +69.8
S2419: +29.4, +90.9
S1903: +31.3, +92.9
Of the potential's leading polymorphs, S163 has no DFT result.
In static DFT BaMgZnCd2O5 lies 61.6 meV/atom above CdO, MgO and BaZnO2, which are DFT's lowest mixture of the solids that the potential put in a mixture at any temperature. With the potential's free energies shifted by DFT, the lowest polymorph with DFT and its free energy above the products in meV per atom are F1 at +60.4 at 100 K, F1 at +57.4 at 300 K, F1 at +55.1 at 450 K, F1 at +53.6 at 600 K and F3 at +49.0 at 900 K. On that basis, at 100, 300, 450, 600 and 900 K BaMgZnCd2O5 is unstable, and would split into BaZnO2, CdO and MgO.

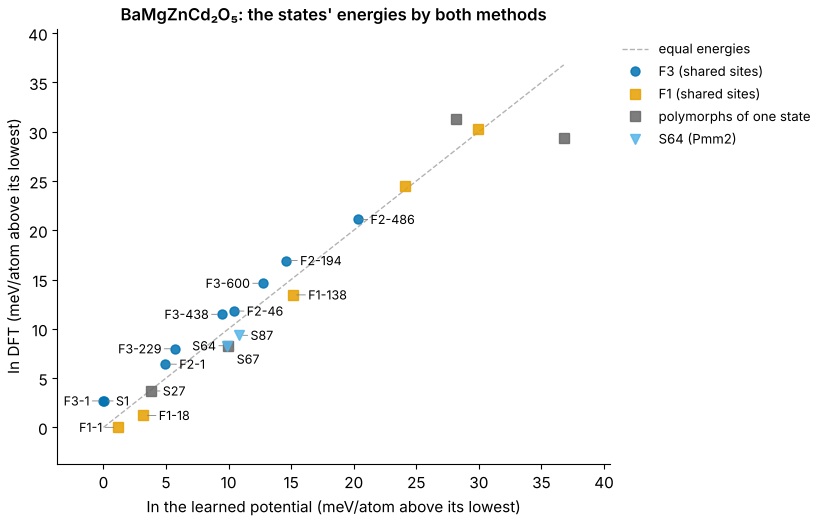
The static energies of the 20 states calculated in r²SCAN+rVV10 against the learned potential's, by polymorph. DFT puts F1-1 lowest, and the potential's lowest of these, S1, 2.7 meV/atom above it. After a common shift the two differ by 2.4 meV/atom, as a root mean square.

## Each polymorph's properties

Each polymorph has its own properties, averaged over its own orderings and no others. An ordering's share is the potential's, for all the orderings that it stands for, times the Boltzmann factor of what DFT changes in the energy of its cell. Where one ordering's DFT energy is rough, its polymorph keeps the potential's shares, and DFT moves no weight. An error of 1 meV per atom in a large cell is several kT, so DFT's shares can fall on one ordering by chance, and the average under the potential's own shares follows in brackets. The spread is that over the orderings. The polymorphs' properties are for static structures, with no thermal expansion and no shift of the gap by vibrations.

Polymorph F1 at 100 K: F1-1 95%, F1-18 4.6%. That is 1.1 effective orderings, and DFT moved 4.5% of the weight.
volume: 13.49 Å³/atom, spread 0.00 (13.49)
r²SCAN+rVV10 gap: 1.054 eV, spread 0.016 (1.057)
r²SCAN+rVV10 direct gap: 1.438 eV, spread 0.101 (1.459)
gap in the hybrid: 2.648 eV, spread 0.014 (2.651)
mean inverse hole mass: 0.77 per electron mass, spread 0.00 (0.77)
mean inverse electron mass: 2.92 per electron mass, spread 0.02 (2.92)
framework's ε∞: 4.50

Polymorph F1 at 200 K: F1-1 85%, F1-18 15%. That is 1.3 effective orderings, and DFT moved 12% of the weight.
volume: 13.49 Å³/atom, spread 0.01 (13.49)
r²SCAN+rVV10 gap: 1.046 eV, spread 0.028 (1.055)
r²SCAN+rVV10 direct gap: 1.389 eV, spread 0.171 (1.448)
gap in the hybrid: 2.641 eV, spread 0.024 (2.650)
mean inverse hole mass: 0.76 per electron mass, spread 0.00 (0.77)
mean inverse electron mass: 2.93 per electron mass, spread 0.04 (2.92)
framework's ε∞: 4.50

Polymorph F1 at 1050 K: F1-1 47%, F1-18 34%, F1-138 16%, F1-515 2.6%. That is 2.7 effective orderings, and DFT moved 9.0% of the weight.
volume: 13.50 Å³/atom, spread 0.07 (13.51)
r²SCAN+rVV10 gap: 0.973 eV, spread 0.147 (0.992)
r²SCAN+rVV10 direct gap: 1.164 eV, spread 0.307 (1.208)
gap in the hybrid: 2.581 eV, spread 0.135 (2.602)
mean inverse hole mass: 0.76 per electron mass, spread 0.02 (0.76)
mean inverse electron mass: 2.98 per electron mass, spread 0.08 (2.99)
framework's ε∞: 4.50

Polymorph F1 at 1200 K: F1-1 38%, F1-18 28%, F1-138 26%, F1-515 8.1%. That is 3.4 effective orderings, and DFT moved 10% of the weight.
volume: 13.52 Å³/atom, spread 0.11 (13.55)
r²SCAN+rVV10 gap: 0.953 eV, spread 0.187 (0.988)
r²SCAN+rVV10 direct gap: 1.106 eV, spread 0.324 (1.151)
gap in the hybrid: 2.571 eV, spread 0.181 (2.611)
mean inverse hole mass: 0.75 per electron mass, spread 0.03 (0.74)
mean inverse electron mass: 3.02 per electron mass, spread 0.12 (3.04)
framework's ε∞: 4.50

Polymorph F1 at 1500 K: F1-138 35%, F1-515 30%, F1-1 19%, F1-18 16%. That is 3.7 effective orderings, and DFT moved 14% of the weight.
volume: 13.62 Å³/atom, spread 0.18 (13.67)
r²SCAN+rVV10 gap: 0.979 eV, spread 0.254 (1.044)
r²SCAN+rVV10 direct gap: 1.058 eV, spread 0.320 (1.117)
gap in the hybrid: 2.620 eV, spread 0.267 (2.693)
mean inverse hole mass: 0.73 per electron mass, spread 0.06 (0.71)
mean inverse electron mass: 3.11 per electron mass, spread 0.17 (3.15)
framework's ε∞: 4.50

Polymorph F1 at 1800 K: F1-515 53%, F1-138 31%, F1-1 8.8%, F1-18 7.6%. That is 2.6 effective orderings, and DFT moved 12% of the weight.
volume: 13.71 Å³/atom, spread 0.20 (13.76)
r²SCAN+rVV10 gap: 1.054 eV, spread 0.276 (1.117)
r²SCAN+rVV10 direct gap: 1.091 eV, spread 0.300 (1.149)
gap in the hybrid: 2.714 eV, spread 0.295 (2.783)
mean inverse hole mass: 0.70 per electron mass, spread 0.06 (0.68)
mean inverse electron mass: 3.20 per electron mass, spread 0.17 (3.24)
framework's ε∞: 4.50

Polymorph F3 at 100 K: F3-1 100%. That is 1.0 effective orderings, and the weights are the potential's.
volume: 13.93 Å³/atom
r²SCAN+rVV10 gap: 0.832 eV
r²SCAN+rVV10 direct gap: 0.832 eV
gap in the hybrid: 2.438 eV
mean inverse hole mass: 0.83 per electron mass
mean inverse electron mass: 2.75 per electron mass

Polymorph F3 at 200 K: F3-1 100%. That is 1.0 effective orderings, and DFT moved 0.1% of the weight.
volume: 13.93 Å³/atom, spread 0.00 (13.93)
r²SCAN+rVV10 gap: 0.832 eV, spread 0.002 (0.832)
r²SCAN+rVV10 direct gap: 0.832 eV, spread 0.002 (0.832)
gap in the hybrid: 2.438 eV, spread 0.003 (2.438)
mean inverse hole mass: 0.83 per electron mass, spread 0.00 (0.83)
mean inverse electron mass: 2.75 per electron mass, spread 0.00 (2.75)

Polymorph F3 at 600 K: F3-229 43%, F3-1 43%, F3-438 11%, F3-600 2.2%. That is 2.6 effective orderings, and DFT moved 13% of the weight.
volume: 13.93 Å³/atom, spread 0.01 (13.93)
r²SCAN+rVV10 gap: 0.867 eV, spread 0.034 (0.858)
r²SCAN+rVV10 direct gap: 0.867 eV, spread 0.034 (0.858)
gap in the hybrid: 2.482 eV, spread 0.044 (2.470)
mean inverse hole mass: 0.83 per electron mass, spread 0.00 (0.83)
mean inverse electron mass: 2.81 per electron mass, spread 0.13 (2.79)

Polymorph F3 at 750 K: F3-229 44%, F3-438 26%, F3-1 19%, F3-600 12%. That is 3.2 effective orderings, and DFT moved 8.6% of the weight.
volume: 13.93 Å³/atom, spread 0.00 (13.93)
r²SCAN+rVV10 gap: 0.882 eV, spread 0.035 (0.877)
r²SCAN+rVV10 direct gap: 0.882 eV, spread 0.035 (0.877)
gap in the hybrid: 2.506 eV, spread 0.045 (2.497)
mean inverse hole mass: 0.83 per electron mass, spread 0.00 (0.83)
mean inverse electron mass: 2.91 per electron mass, spread 0.20 (2.87)

Polymorph F3 at 900 K: F3-229 33%, F3-438 32%, F3-600 28%, F3-1 7.7%. That is 3.4 effective orderings, and DFT moved 7.5% of the weight.
volume: 13.93 Å³/atom, spread 0.00 (13.93)
r²SCAN+rVV10 gap: 0.885 eV, spread 0.035 (0.883)
r²SCAN+rVV10 direct gap: 0.885 eV, spread 0.035 (0.883)
gap in the hybrid: 2.515 eV, spread 0.041 (2.511)
mean inverse hole mass: 0.82 per electron mass, spread 0.00 (0.82)
mean inverse electron mass: 3.02 per electron mass, spread 0.23 (2.98)

Polymorph F3 at 1050 K: F3-600 45%, F3-438 30%, F3-229 22%, F3-1 3.3%. That is 3.0 effective orderings, and DFT moved 5.1% of the weight.
volume: 13.93 Å³/atom, spread 0.00 (13.93)
r²SCAN+rVV10 gap: 0.880 eV, spread 0.036 (0.880)
r²SCAN+rVV10 direct gap: 0.880 eV, spread 0.036 (0.880)
gap in the hybrid: 2.515 eV, spread 0.038 (2.514)
mean inverse hole mass: 0.82 per electron mass, spread 0.00 (0.82)
mean inverse electron mass: 3.10 per electron mass, spread 0.22 (3.08)

Polymorph F3 at 1200 K: F3-600 59%, F3-438 25%, F3-229 14%, F3-1 1.6%. That is 2.3 effective orderings, and DFT moved 3.6% of the weight.
volume: 13.93 Å³/atom, spread 0.00 (13.93)
r²SCAN+rVV10 gap: 0.873 eV, spread 0.035 (0.874)
r²SCAN+rVV10 direct gap: 0.873 eV, spread 0.035 (0.874)
gap in the hybrid: 2.511 eV, spread 0.036 (2.511)
mean inverse hole mass: 0.82 per electron mass, spread 0.00 (0.82)
mean inverse electron mass: 3.16 per electron mass, spread 0.20 (3.15)

Polymorph F3 at 1500 K: F3-600 77%, F3-438 16%, F3-229 6.3%. That is 1.6 effective orderings, and DFT moved 1.8% of the weight.
volume: 13.93 Å³/atom, spread 0.00 (13.93)
r²SCAN+rVV10 gap: 0.863 eV, spread 0.031 (0.863)
r²SCAN+rVV10 direct gap: 0.863 eV, spread 0.031 (0.863)
gap in the hybrid: 2.503 eV, spread 0.030 (2.504)
mean inverse hole mass: 0.82 per electron mass, spread 0.00 (0.82)
mean inverse electron mass: 3.24 per electron mass, spread 0.15 (3.23)

Polymorph F3 at 1800 K: F3-600 87%, F3-438 10%, F3-229 3.1%. That is 1.3 effective orderings, and DFT moved 0.9% of the weight.
volume: 13.93 Å³/atom, spread 0.00 (13.93)
r²SCAN+rVV10 gap: 0.856 eV, spread 0.025 (0.857)
r²SCAN+rVV10 direct gap: 0.856 eV, spread 0.025 (0.857)
gap in the hybrid: 2.498 eV, spread 0.025 (2.498)
mean inverse hole mass: 0.82 per electron mass, spread 0.00 (0.82)
mean inverse electron mass: 3.27 per electron mass, spread 0.11 (3.26)

Polymorph S64 at 100 K, from its state S64 alone, its lowest in free energy:
volume: 13.58 Å³/atom
r²SCAN+rVV10 gap: 0.432 eV
r²SCAN+rVV10 direct gap: 0.696 eV
gap in the hybrid: 2.026 eV
mean inverse hole mass: 0.59 per electron mass
mean inverse electron mass: 2.40 per electron mass

Polymorph S64 at 200 K, from its state S64 alone, its lowest in free energy:
volume: 13.58 Å³/atom
r²SCAN+rVV10 gap: 0.432 eV
r²SCAN+rVV10 direct gap: 0.696 eV
gap in the hybrid: 2.026 eV
mean inverse hole mass: 0.59 per electron mass
mean inverse electron mass: 2.40 per electron mass

Polymorph S64 at 300 K, from its state S64 alone, its lowest in free energy:
volume: 13.58 Å³/atom
r²SCAN+rVV10 gap: 0.432 eV
r²SCAN+rVV10 direct gap: 0.696 eV
gap in the hybrid: 2.026 eV
mean inverse hole mass: 0.59 per electron mass
mean inverse electron mass: 2.40 per electron mass

Polymorph S64 at 450 K, from its state S87 alone, its lowest in free energy:
volume: 13.58 Å³/atom
r²SCAN+rVV10 gap: 0.581 eV
r²SCAN+rVV10 direct gap: 0.897 eV
gap in the hybrid: 2.227 eV
mean inverse hole mass: 0.58 per electron mass
mean inverse electron mass: 2.46 per electron mass

Polymorph S64 at 600 K, from its state S87 alone, its lowest in free energy:
volume: 13.58 Å³/atom
r²SCAN+rVV10 gap: 0.581 eV
r²SCAN+rVV10 direct gap: 0.897 eV
gap in the hybrid: 2.227 eV
mean inverse hole mass: 0.58 per electron mass
mean inverse electron mass: 2.46 per electron mass

Polymorph S64 at 750 K, from its state S87 alone, its lowest in free energy:
volume: 13.58 Å³/atom
r²SCAN+rVV10 gap: 0.581 eV
r²SCAN+rVV10 direct gap: 0.897 eV
gap in the hybrid: 2.227 eV
mean inverse hole mass: 0.58 per electron mass
mean inverse electron mass: 2.46 per electron mass

Polymorph S64 at 900 K, from its state S87 alone, its lowest in free energy:
volume: 13.58 Å³/atom
r²SCAN+rVV10 gap: 0.581 eV
r²SCAN+rVV10 direct gap: 0.897 eV
gap in the hybrid: 2.227 eV
mean inverse hole mass: 0.58 per electron mass
mean inverse electron mass: 2.46 per electron mass

Polymorph S64 at 1050 K, from its state S87 alone, its lowest in free energy:
volume: 13.58 Å³/atom
r²SCAN+rVV10 gap: 0.581 eV
r²SCAN+rVV10 direct gap: 0.897 eV
gap in the hybrid: 2.227 eV
mean inverse hole mass: 0.58 per electron mass
mean inverse electron mass: 2.46 per electron mass

Polymorph S64 at 1200 K, from its state S87 alone, its lowest in free energy:
volume: 13.58 Å³/atom
r²SCAN+rVV10 gap: 0.581 eV
r²SCAN+rVV10 direct gap: 0.897 eV
gap in the hybrid: 2.227 eV
mean inverse hole mass: 0.58 per electron mass
mean inverse electron mass: 2.46 per electron mass

Polymorph S64 at 1500 K, from its state S87 alone, its lowest in free energy:
volume: 13.58 Å³/atom
r²SCAN+rVV10 gap: 0.581 eV
r²SCAN+rVV10 direct gap: 0.897 eV
gap in the hybrid: 2.227 eV
mean inverse hole mass: 0.58 per electron mass
mean inverse electron mass: 2.46 per electron mass

Polymorph S64 at 1800 K, from its state S87 alone, its lowest in free energy:
volume: 13.58 Å³/atom
r²SCAN+rVV10 gap: 0.581 eV
r²SCAN+rVV10 direct gap: 0.897 eV
gap in the hybrid: 2.227 eV
mean inverse hole mass: 0.58 per electron mass
mean inverse electron mass: 2.46 per electron mass

Polymorph S2419, which is taken as one ordered structure:
volume: 13.02 Å³/atom
r²SCAN+rVV10 gap: 0.724 eV
r²SCAN+rVV10 direct gap: 0.956 eV
gap in the hybrid: 2.375 eV
mean inverse hole mass: 0.50 per electron mass
mean inverse electron mass: 3.06 per electron mass

Polymorph S1903, which is taken as one ordered structure:
volume: 15.07 Å³/atom
r²SCAN+rVV10 gap: 1.627 eV
r²SCAN+rVV10 direct gap: 1.647 eV
gap in the hybrid: 3.414 eV
mean inverse hole mass: 0.35 per electron mass
mean inverse electron mass: 3.28 per electron mass

The average r²SCAN+rVV10 gap of polymorph F3 at 300 K, as each ordering's share times its value:
F3-1: 0.9707 × 0.832 = 0.8075
F3-229: 0.0292 × 0.886 = 0.0259
The sum is 0.8334 over shares of 0.9999, which gives 0.833 eV.

The average r²SCAN+rVV10 gap of polymorph F3 at 900 K, as each ordering's share times its value:
F3-229: 0.3297 × 0.886 = 0.2921
F3-438: 0.3150 × 0.929 = 0.2927
F3-600: 0.2780 × 0.847 = 0.2355
F3-1: 0.0773 × 0.832 = 0.0643
The sum is 0.8847 over shares of 1.0000, which gives 0.885 eV.

The average r²SCAN+rVV10 gap of polymorph F1 at 300 K, as each ordering's share times its value:
F1-1: 0.7795 × 1.057 = 0.8241
F1-18: 0.2205 × 0.979 = 0.2160
The sum is 1.0400 over shares of 1.0000, which gives 1.040 eV.

The average r²SCAN+rVV10 gap of polymorph F1 at 900 K, as each ordering's share times its value:
F1-1: 0.5517 × 1.057 = 0.5833
F1-18: 0.3626 × 0.979 = 0.3551
F1-138: 0.0806 × 0.664 = 0.0535
F1-515: 0.0050 × 1.290 = 0.0065
The sum is 0.9984 over shares of 0.9999, which gives 0.998 eV.

The mean density of states of polymorph F3 at 300 K, per eV and atom, every 0.2 eV from -8 eV, with each ordering's valence top or Fermi level at 0:
0.23 0.94 1.86 1.81 1.58 1.61 1.54 0.37 0.06 0.07 0.50 0.88 0.87 0.95 0.86 0.60 0.36 0.32 0.49 0.57 0.58 0.69 0.56 0.50 0.44 0.53 0.61 0.64 0.69 0.87 1.00 0.99 1.01 1.17 1.01 0.88 0.72 0.35 0.16 0.09 0.03 0.00 0.00 0.00 0.01 0.00 0.00 0.01 0.04 0.01 0.06 0.02 0.04 0.05 0.03 0.10 0.14 0.15 0.17 0.21 0.18 0.19 0.27 0.25 0.32 0.30 0.16 0.22 0.39 0.42 0.40 0.32 0.30 0.27 0.35 0.37 0.33 0.40 0.46 0.50 0.53 0.66 0.69 0.46

The mean density of states of polymorph F3 at 900 K, per eV and atom, every 0.2 eV from -8 eV, with each ordering's valence top or Fermi level at 0:
0.28 1.03 1.87 1.97 1.87 1.66 1.05 0.22 0.05 0.14 0.45 0.71 0.88 1.12 1.23 0.46 0.20 0.39 0.52 0.56 0.56 0.60 0.57 0.53 0.51 0.54 0.62 0.65 0.78 0.92 1.00 0.97 1.03 1.09 0.95 0.87 0.61 0.27 0.15 0.09 0.02 0.00 0.00 0.00 0.01 0.00 0.00 0.01 0.04 0.02 0.04 0.04 0.05 0.04 0.04 0.10 0.15 0.16 0.19 0.20 0.20 0.22 0.22 0.30 0.32 0.28 0.28 0.28 0.36 0.37 0.36 0.31 0.30 0.30 0.36 0.36 0.36 0.41 0.44 0.52 0.61 0.63 0.57 0.49

The mean density of states of polymorph F1 at 300 K, per eV and atom, every 0.2 eV from -8 eV, with each ordering's valence top or Fermi level at 0:
0.02 0.20 0.87 1.54 1.60 1.34 1.18 1.40 1.29 0.49 0.08 0.18 0.49 0.97 0.84 0.77 0.81 0.67 0.33 0.26 0.55 0.75 0.74 0.51 0.42 0.43 0.62 0.58 0.56 0.65 0.77 0.91 0.83 0.95 0.91 1.13 1.10 0.96 0.72 0.39 0.19 0.01 0.00 0.00 0.00 0.00 0.01 0.00 0.00 0.03 0.03 0.01 0.04 0.02 0.02 0.06 0.05 0.08 0.08 0.18 0.19 0.20 0.14 0.13 0.14 0.15 0.25 0.27 0.37 0.34 0.41 0.44 0.38 0.31 0.41 0.32 0.30 0.29 0.29 0.31 0.39 0.34 0.36 0.48 0.64 0.76 0.64 0.47

The mean density of states of polymorph F1 at 900 K, per eV and atom, every 0.2 eV from -8 eV, with each ordering's valence top or Fermi level at 0:
0.11 0.38 1.01 1.55 1.59 1.30 1.18 1.29 1.11 0.38 0.07 0.23 0.58 0.91 0.84 0.82 0.80 0.63 0.32 0.30 0.58 0.74 0.72 0.52 0.43 0.46 0.60 0.59 0.59 0.66 0.79 0.90 0.85 0.96 0.95 1.10 1.06 0.89 0.65 0.35 0.15 0.01 0.00 0.00 0.00 0.00 0.01 0.00 0.00 0.03 0.02 0.02 0.04 0.03 0.03 0.06 0.06 0.08 0.10 0.18 0.19 0.19 0.14 0.12 0.15 0.17 0.25 0.29 0.37 0.35 0.42 0.42 0.37 0.34 0.38 0.31 0.30 0.29 0.31 0.33 0.40 0.34 0.38 0.49 0.64 0.74

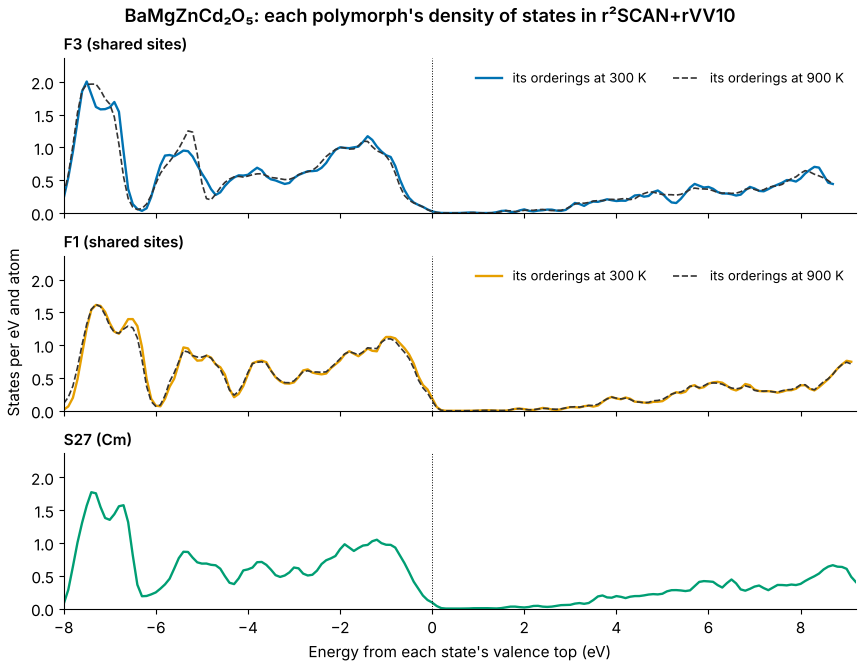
The density of states of F3, F1 and S27, the lowest 3 polymorphs in the potential at 300 K that have DFT. F3 and F1 are each averaged over its own static orderings, as weighted at 300 and 900 K. Each state's valence top is put at 0, and each is smeared by 0.1 eV.
